# The search for the structures of GeRh8Au3

GeRh8Au3 is treated as an alloy, with no charges. A search relaxed 44595 starts, in cells of up to 60 atoms, and found 4442 distinct states, numbered from the lowest. These energies come from a learned interatomic potential, not from DFT, and are for static structures at zero pressure. They are in meV per atom above the lowest state. A structure is given by its space group, its conventional cell in Å and degrees, and one atom of each site, with its Wyckoff position and fractional coordinates. Wave vectors and meshes refer to the primitive cell that was calculated, which isn't always the one printed. An atom's neighbours are those within 1.2 times the distance of its nearest, with each distance scaled by the two atoms' covalent radii, and any within the sum of those radii.

## The course of the search

Of the states, 11 lie within 5 meV/atom of the lowest, 53 within 10, 676 within 25, 2429 within 50 and 3913 within 100. After the first search, 3 more lineages each began from starts of their own, and then all were merged. Before the merger the first search ended at +6.1 meV/atom, and the others at +1.4, +9.4 and +22.6. No start reached the lowest state directly: it came from changing or reordering another, so a lower state may well exist. Within 50 meV/atom of it, starts reached 2420 states, 1746 of them only once and 185 twice. By the Chao1 estimate about 8190 more in that range were missed.

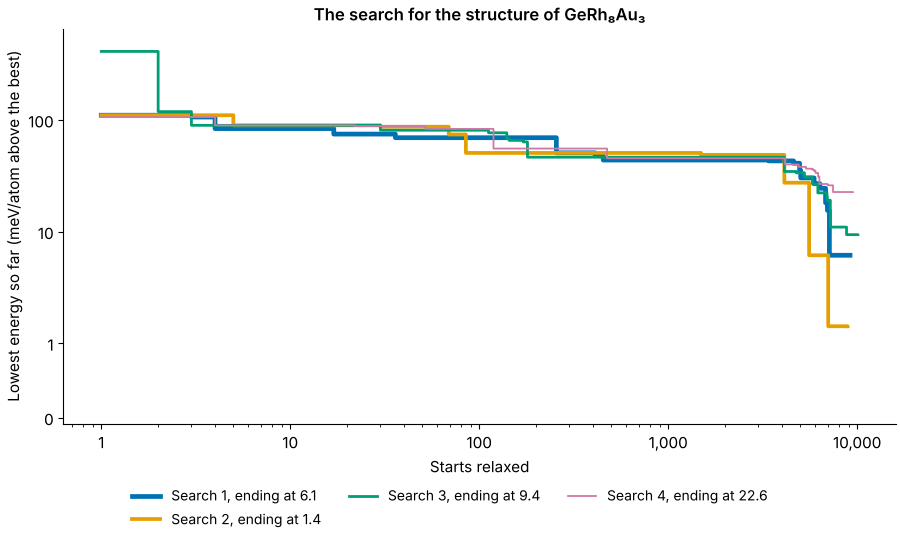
The lowest energy against the number of starts in 4 independent searches, which ended at 6.1, 1.4, 9.4 and 22.6 meV/atom above the lowest state. They were then merged, and 6,930 more starts, not shown, lowered it by 1.1 meV/atom. The energy axis is linear up to 1 meV/atom and logarithmic above.

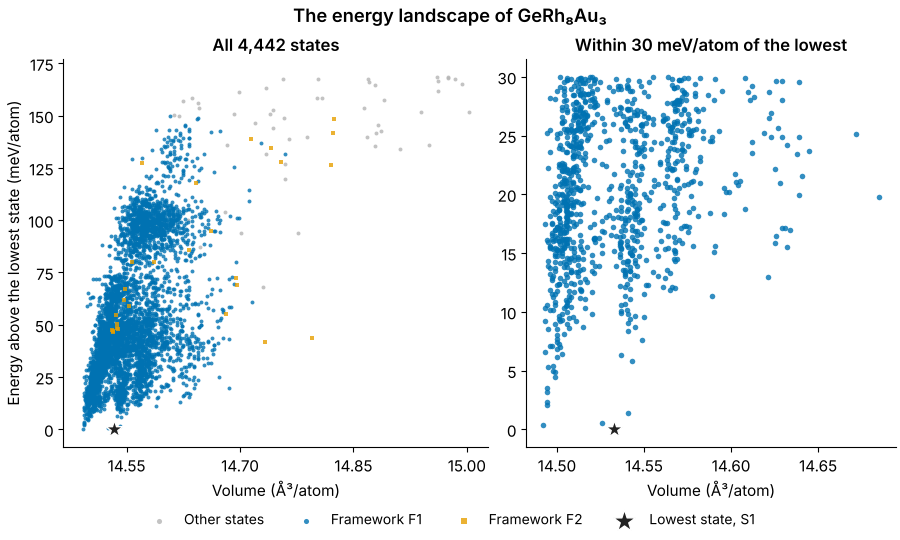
The energy and volume of the 4,442 states that the search relaxed fully, of which 970 lie within 30 meV/atom of the lowest. The lowest, S1, has space group I4mm and 14.53 Å³/atom. Only the lower starts were followed to the end, so high states are under-counted. A framework's colour marks any state that loosely matches its geometry, in a cell of any size.

## The low-lying structures

S1, with 48 atoms in the cell that was calculated:
I4mm; a 3.849, b 3.849, c 94.179, α 90.0, β 90.0, γ 90.0
Ge 2a 0.500 0.500 0.403
Ge 2a 0.500 0.500 0.366
Ge 2a 0.000 0.000 0.287
Ge 2a 0.000 0.000 0.326
Rh 4b 0.500 0.000 0.346
Rh 2a 0.000 0.000 0.407
Rh 4b 0.000 0.500 0.068
Rh 4b 0.500 0.000 0.385
Rh 2a 0.500 0.500 0.327
Rh 4b 0.000 0.500 0.108
Rh 2a 0.000 0.000 0.167
Rh 4b 0.000 0.500 0.227
Rh 2a 0.000 0.000 0.128
Rh 4b 0.000 0.500 0.187
Rh 2a 0.000 0.000 0.247
Rh 4b 0.000 0.500 0.307
Rh 4b 0.000 0.500 0.148
Rh 2a 0.000 0.000 0.207
Rh 4b 0.000 0.500 0.267
Rh 2a 0.000 0.000 0.088
Rh 2a 0.000 0.000 0.366
Rh 2a 0.500 0.500 0.167
Rh 2a 0.500 0.500 0.287
Rh 2a 0.500 0.500 0.128
Rh 2a 0.500 0.500 0.247
Rh 2a 0.500 0.500 0.207
Rh 2a 0.500 0.500 0.088
Au 4b 0.500 0.000 0.476
Au 2a 0.000 0.000 0.046
Au 2a 0.500 0.500 0.499
Au 2a 0.500 0.500 0.453
Au 4b 0.000 0.500 0.023
Au 4b 0.500 0.000 0.429
Au 2a 0.500 0.500 0.046
Au 2a 0.000 0.000 0.499
Au 2a 0.000 0.000 0.452
Ge has 8 or 12 neighbours at 2.57–2.74 Å; Rh has 12 neighbours at 2.57–2.84 Å; Au has 12 neighbours at 2.72–3.05 Å.
Volume 14.53 Å³/atom. Energy 0.0 meV/atom.

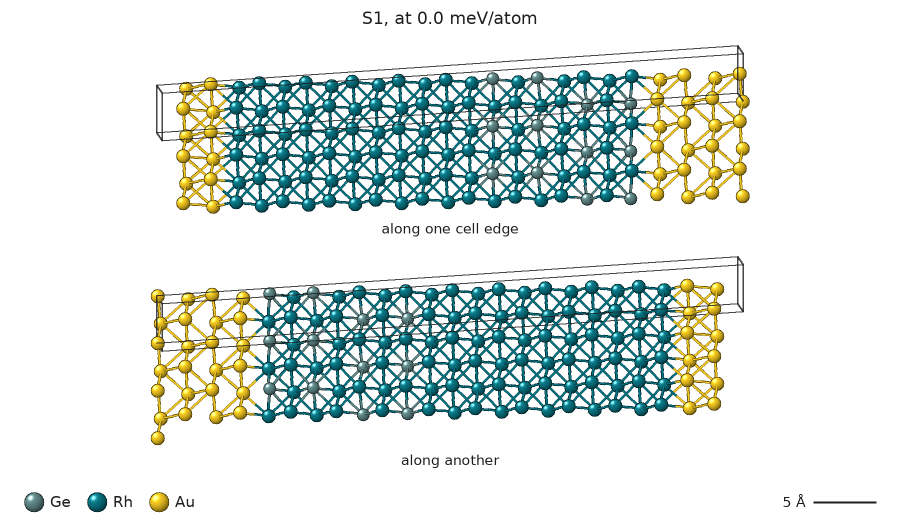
S1, at 0.0 meV/atom, seen along one cell edge (above) and along another (below), with its smallest cell outlined.

S2, with 48 atoms in the cell that was calculated:
P21/m; a 5.450, b 5.449, c 23.579, α 90.0, β 96.6, γ 90.0
Ge 2e 0.290 0.250 0.079
Ge 2e 0.869 0.750 0.238
Rh 2e 0.210 0.750 0.920
Rh 4f 0.920 0.500 0.840
Rh 2e 0.370 0.250 0.240
Rh 2a 0.000 0.500 0.000
Rh 4f 0.661 0.502 0.317
Rh 2e 0.290 0.750 0.080
Rh 2e 0.210 0.250 0.920
Rh 4f 0.421 0.500 0.840
Rh 2e 0.370 0.750 0.240
Rh 2b 0.500 0.500 0.000
Rh 4f 0.156 0.502 0.317
Rh 2e 0.870 0.250 0.240
Au 2e 0.548 0.750 0.595
Au 4f 0.251 0.000 0.500
Au 2e 0.548 0.250 0.594
Au 2e 0.047 0.250 0.594
Au 2e 0.048 0.750 0.594
Ge has 12 neighbours at 2.66–2.73 Å; Rh has 12 neighbours at 2.64–2.84 Å; Au has 12 neighbours at 2.72–2.94 Å.
Volume 14.49 Å³/atom. Energy +0.4 meV/atom.

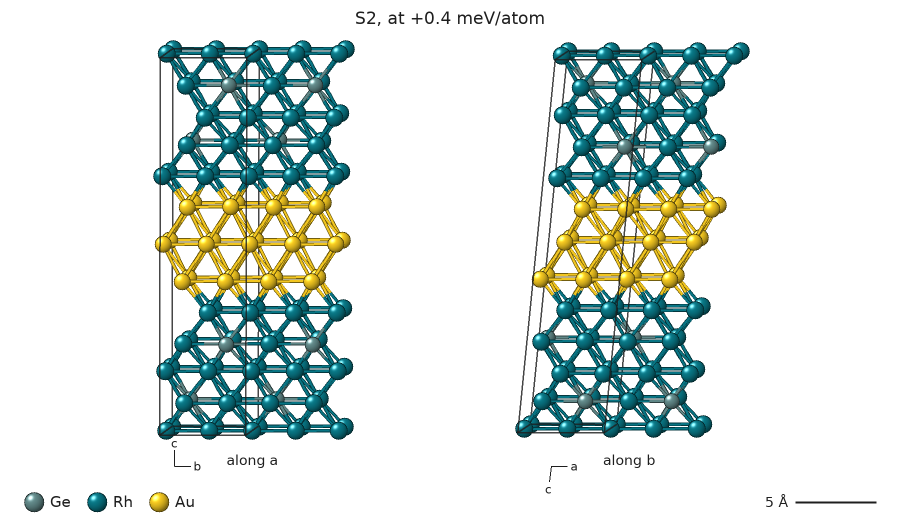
S2, at +0.4 meV/atom, seen along a (left) and along b (right), with its conventional cell outlined.

S3, with 48 atoms in the cell that was calculated:
Pm; a 3.853, b 3.853, c 46.967, α 90.0, β 90.0, γ 90.0
Ge 1b 0.155 0.500 0.767
Ge 1b 0.155 0.500 0.693
Ge 1b 0.154 0.500 0.135
Ge 1a 0.655 0.000 0.613
Rh 1b 0.655 0.500 0.574
Rh 1b 0.655 0.500 0.653
Rh 1b 0.155 0.500 0.534
Rh 1b 0.655 0.500 0.731
Rh 1b 0.155 0.500 0.614
Rh 1b 0.155 0.500 0.454
Rh 1b 0.654 0.500 0.334
Rh 1b 0.155 0.500 0.215
Rh 1b 0.654 0.500 0.097
Rh 1b 0.655 0.500 0.414
Rh 1b 0.154 0.500 0.295
Rh 1b 0.655 0.500 0.175
Rh 1b 0.154 0.500 0.374
Rh 1b 0.654 0.500 0.254
Rh 1b 0.655 0.500 0.494
Rh 1a 0.655 0.000 0.692
Rh 1a 0.155 0.000 0.574
Rh 1a 0.655 0.000 0.774
Rh 1a 0.155 0.000 0.653
Rh 1a 0.655 0.000 0.534
Rh 1a 0.155 0.000 0.731
Rh 1a 0.655 0.000 0.454
Rh 1a 0.154 0.000 0.334
Rh 1a 0.655 0.000 0.215
Rh 1a 0.154 0.000 0.097
Rh 1a 0.155 0.000 0.414
Rh 1a 0.654 0.000 0.294
Rh 1a 0.155 0.000 0.175
Rh 1a 0.654 0.000 0.374
Rh 1a 0.154 0.000 0.254
Rh 1a 0.654 0.000 0.135
Rh 1a 0.155 0.000 0.494
Au 1a 0.653 0.000 0.958
Au 1a 0.153 0.000 0.912
Au 1b 0.654 0.500 0.818
Au 1a 0.653 0.000 0.863
Au 1a 0.153 0.000 0.006
Au 1b 0.154 0.500 0.053
Au 1b 0.153 0.500 0.959
Au 1a 0.154 0.000 0.818
Au 1b 0.653 0.500 0.912
Au 1b 0.153 0.500 0.866
Au 1b 0.653 0.500 0.006
Au 1a 0.654 0.000 0.053
Ge has 8 or 12 neighbours at 2.57–2.74 Å; Rh has 12 neighbours at 2.57–2.84 Å; Au has 12 neighbours at 2.72–3.05 Å.
Volume 14.53 Å³/atom. Energy +0.5 meV/atom.

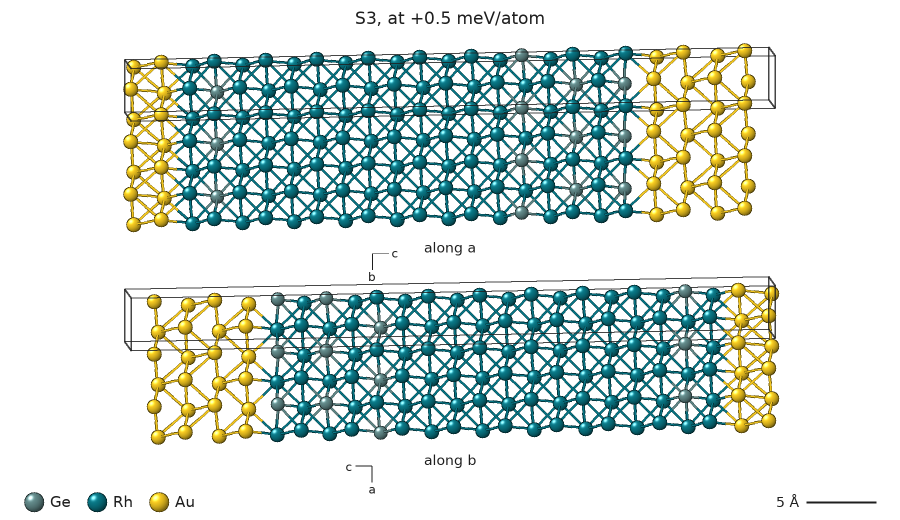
S3, at +0.5 meV/atom, seen along a (above) and along b (below), with its conventional cell outlined.

S4, with 48 atoms in the cell that was calculated:
Cc; a 47.067, b 5.446, c 5.446, α 90.0, β 90.0, γ 90.0
Ge 4a 0.993 0.250 0.332
Ge 4a 0.579 0.750 0.333
Rh 4a 0.656 0.750 0.833
Rh 4a 0.576 0.750 0.833
Rh 4a 0.536 0.567 0.516
Rh 4a 0.736 0.750 0.833
Rh 4a 0.616 0.501 0.084
Rh 4a 0.775 0.000 0.083
Rh 4a 0.957 0.998 0.584
Rh 4a 0.696 0.500 0.083
Rh 4a 0.657 0.750 0.333
Rh 4a 0.536 0.067 0.649
Rh 4a 0.736 0.750 0.333
Rh 4a 0.616 0.001 0.082
Rh 4a 0.775 0.500 0.083
Rh 4a 0.957 0.498 0.581
Rh 4a 0.696 0.000 0.083
Rh 4a 0.997 0.250 0.832
Au 4a 0.913 0.250 0.332
Au 4a 0.866 0.000 0.583
Au 4a 0.820 0.250 0.333
Au 4a 0.913 0.250 0.832
Au 4a 0.866 0.500 0.582
Au 4a 0.819 0.250 0.833
Ge has 10 neighbours at 2.47–2.73 Å; Rh has 11 or 12 neighbours at 2.47–2.85 Å; Au has 12 neighbours at 2.72–2.93 Å.
Volume 14.54 Å³/atom. Energy +1.4 meV/atom.

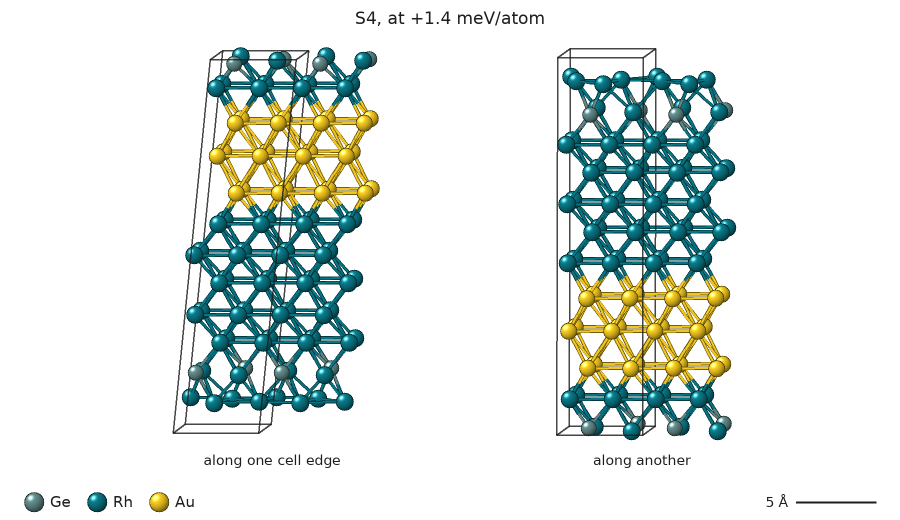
S4, at +1.4 meV/atom, seen along one cell edge (left) and along another (right), with its smallest cell outlined.

S5, with 48 atoms in the cell that was calculated:
Amm2; a 5.452, b 5.452, c 46.813, α 90.0, β 90.0, γ 90.0
Ge 2b 0.500 0.500 0.290
Ge 2a 0.000 0.000 0.369
Ge 2a 0.000 0.500 0.130
Ge 2a 0.000 0.000 0.212
Rh 2a 0.000 0.500 0.210
Rh 8f 0.751 0.750 0.171
Rh 2b 0.500 0.500 0.371
Rh 8f 0.749 0.750 0.250
Rh 8f 0.247 0.248 0.409
Rh 8f 0.751 0.252 0.092
Rh 8f 0.750 0.750 0.330
Rh 2b 0.500 0.000 0.130
Rh 2a 0.000 0.500 0.290
Rh 2b 0.500 0.500 0.210
Rh 2a 0.000 0.500 0.370
Rh 2a 0.000 0.000 0.131
Rh 2a 0.000 0.000 0.290
Rh 2b 0.500 0.000 0.210
Rh 2b 0.500 0.000 0.290
Rh 2b 0.500 0.000 0.370
Rh 2b 0.500 0.500 0.131
Au 2b 0.500 0.000 0.048
Au 8f 0.750 0.250 0.000
Au 2a 0.000 0.500 0.453
Au 2a 0.000 0.000 0.048
Au 2b 0.500 0.500 0.453
Au 2a 0.000 0.500 0.047
Au 2b 0.500 0.000 0.453
Au 2b 0.500 0.500 0.047
Au 2a 0.000 0.000 0.454
Ge has 12 neighbours at 2.63–2.73 Å; Rh has 12 neighbours at 2.63–2.84 Å; Au has 12 neighbours at 2.72–2.94 Å.
Volume 14.49 Å³/atom. Energy +2.0 meV/atom.

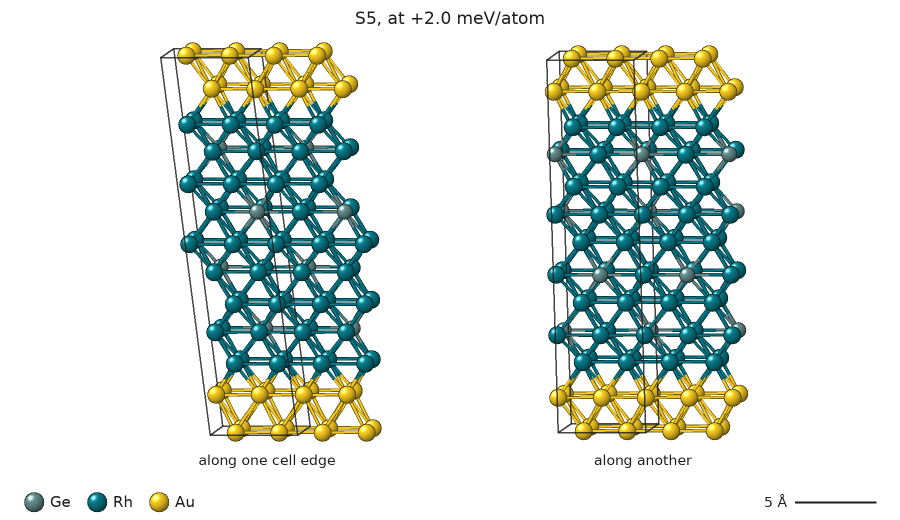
S5, at +2.0 meV/atom, seen along one cell edge (left) and along another (right), with its smallest cell outlined.

S6, with 48 atoms in the cell that was calculated:
Cmmm; a 5.452, b 46.819, c 5.451, α 90.0, β 90.0, γ 90.0
Ge 4i 0.000 0.791 0.000
Ge 4j 0.500 0.869 0.500
Rh 4i 0.000 0.710 0.000
Rh 16r 0.750 0.670 0.251
Rh 4i 0.000 0.870 0.000
Rh 8m 0.750 0.750 0.752
Rh 16r 0.747 0.909 0.252
Rh 4j 0.000 0.790 0.500
Rh 4j 0.000 0.710 0.500
Rh 4j 0.000 0.870 0.500
Rh 4i 0.500 0.870 0.000
Au 4i 0.500 0.547 0.000
Au 8o 0.750 0.000 0.750
Au 4j 0.500 0.547 0.500
Au 4j 0.000 0.547 0.500
Au 4i 0.000 0.547 0.000
Ge has 12 neighbours at 2.65–2.73 Å; Rh has 12 neighbours at 2.64–2.84 Å; Au has 12 neighbours at 2.72–2.93 Å.
Volume 14.49 Å³/atom. Energy +2.3 meV/atom.

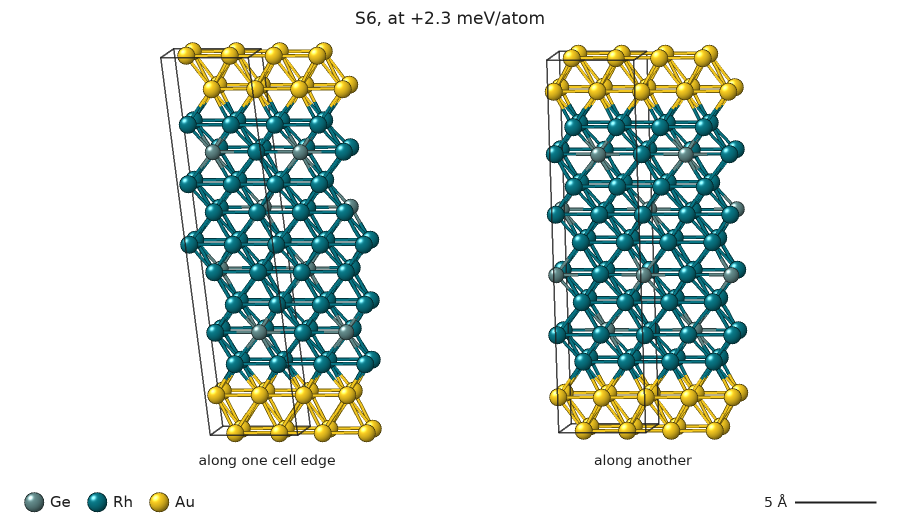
S6, at +2.3 meV/atom, seen along one cell edge (left) and along another (right), with its smallest cell outlined.

S7, with 48 atoms in the cell that was calculated:
Cmcm; a 5.454, b 46.777, c 5.454, α 90.0, β 90.0, γ 90.0
Ge 4c 0.500 0.711 0.750
Ge 4c 0.000 0.630 0.750
Rh 4c 0.500 0.790 0.250
Rh 16h 0.250 0.830 0.001
Rh 4c 0.500 0.630 0.250
Rh 8d 0.250 0.750 0.000
Rh 16h 0.752 0.591 0.999
Rh 4c 0.500 0.710 0.250
Rh 4c 0.500 0.790 0.750
Rh 4c 0.500 0.630 0.750
Rh 4c 0.000 0.630 0.250
Au 4c 0.000 0.953 0.250
Au 8e 0.750 0.000 0.500
Au 4c 0.000 0.953 0.750
Au 4c 0.500 0.953 0.750
Au 4c 0.500 0.953 0.250
Ge has 12 neighbours at 2.63–2.73 Å; Rh has 12 neighbours at 2.63–2.84 Å; Au has 12 neighbours at 2.72–2.93 Å.
Volume 14.49 Å³/atom. Energy +3.2 meV/atom.

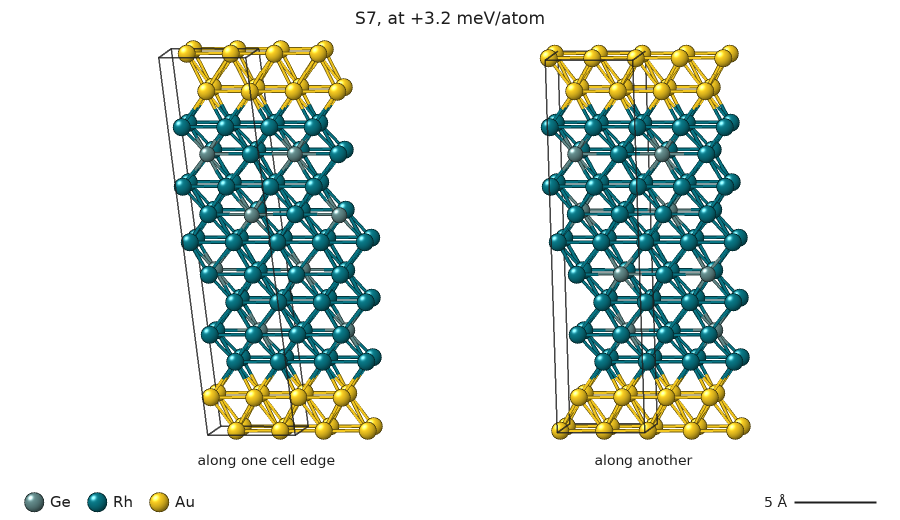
S7, at +3.2 meV/atom, seen along one cell edge (left) and along another (right), with its smallest cell outlined.

S8, with 48 atoms in the cell that was calculated:
Amm2; a 5.454, b 5.454, c 46.770, α 90.0, β 90.0, γ 90.0
Ge 2b 0.500 0.000 0.173
Ge 2a 0.000 0.000 0.093
Ge 2a 0.000 0.000 0.332
Ge 2b 0.500 0.500 0.254
Rh 2b 0.500 0.000 0.253
Rh 8f 0.751 0.750 0.293
Rh 2b 0.500 0.000 0.093
Rh 8f 0.749 0.749 0.213
Rh 8f 0.751 0.249 0.054
Rh 8f 0.753 0.752 0.372
Rh 8f 0.751 0.751 0.133
Rh 2b 0.500 0.000 0.333
Rh 2a 0.000 0.500 0.173
Rh 2a 0.000 0.500 0.253
Rh 2a 0.000 0.500 0.093
Rh 2a 0.000 0.500 0.333
Rh 2a 0.000 0.000 0.173
Rh 2a 0.000 0.000 0.252
Rh 2b 0.500 0.500 0.173
Rh 2b 0.500 0.500 0.093
Rh 2b 0.500 0.500 0.333
Au 2b 0.500 0.000 0.416
Au 8f 0.749 0.750 0.463
Au 2b 0.500 0.500 0.010
Au 2a 0.000 0.500 0.416
Au 2a 0.000 0.000 0.010
Au 2a 0.000 0.000 0.416
Au 2a 0.000 0.500 0.010
Au 2b 0.500 0.500 0.416
Au 2b 0.500 0.000 0.010
Ge has 12 neighbours at 2.63–2.73 Å; Rh has 12 neighbours at 2.63–2.84 Å; Au has 12 neighbours at 2.72–2.93 Å.
Volume 14.49 Å³/atom. Energy +3.5 meV/atom.

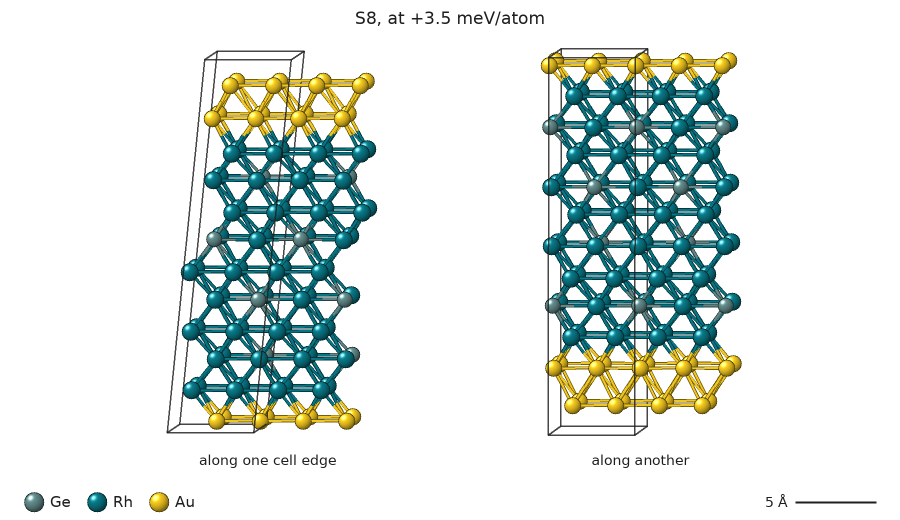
S8, at +3.5 meV/atom, seen along one cell edge (left) and along another (right), with its smallest cell outlined.

S9, with 48 atoms in the cell that was calculated:
Amm2; a 5.463, b 5.463, c 46.641, α 90.0, β 90.0, γ 90.0
Ge 2b 0.500 0.500 0.168
Ge 2b 0.500 0.000 0.087
Ge 2a 0.000 0.500 0.009
Ge 2a 0.000 0.000 0.168
Rh 2b 0.500 0.000 0.008
Rh 2b 0.500 0.500 0.088
Rh 8f 0.250 0.250 0.128
Rh 2b 0.500 0.500 0.428
Rh 8f 0.750 0.750 0.048
Rh 8f 0.250 0.750 0.389
Rh 8f 0.249 0.250 0.206
Rh 8f 0.249 0.249 0.468
Rh 2b 0.500 0.500 0.008
Rh 2b 0.500 0.000 0.428
Rh 2b 0.500 0.000 0.167
Rh 2a 0.000 0.000 0.088
Rh 2a 0.000 0.000 0.428
Rh 2a 0.000 0.000 0.008
Rh 2a 0.000 0.500 0.088
Rh 2a 0.000 0.500 0.428
Rh 2a 0.000 0.500 0.167
Au 2b 0.500 0.500 0.250
Au 8f 0.750 0.250 0.297
Au 2b 0.500 0.000 0.344
Au 2b 0.500 0.000 0.250
Au 2b 0.500 0.500 0.344
Au 2a 0.000 0.000 0.250
Au 2a 0.000 0.500 0.344
Au 2a 0.000 0.500 0.250
Au 2a 0.000 0.000 0.344
Ge has 12 neighbours at 2.61–2.73 Å; Rh has 12 neighbours at 2.61–2.84 Å; Au has 12 neighbours at 2.73–2.93 Å.
Volume 14.50 Å³/atom. Energy +4.4 meV/atom.

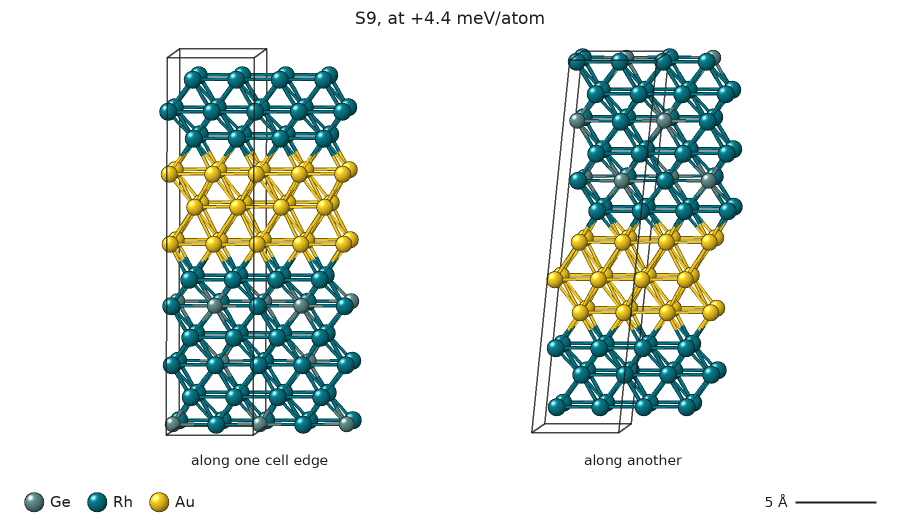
S9, at +4.4 meV/atom, seen along one cell edge (left) and along another (right), with its smallest cell outlined.

S10, with 48 atoms in the cell that was calculated:
I4mm; a 3.876, b 3.876, c 92.639, α 90.0, β 90.0, γ 90.0
Ge 2a 0.000 0.000 0.083
Ge 2a 0.500 0.500 0.123
Ge 2a 0.000 0.000 0.004
Ge 2a 0.500 0.500 0.044
Rh 4b 0.500 0.000 0.024
Rh 4b 0.000 0.500 0.141
Rh 2a 0.000 0.000 0.043
Rh 4b 0.000 0.500 0.102
Rh 4b 0.500 0.000 0.063
Rh 4b 0.000 0.500 0.276
Rh 2a 0.000 0.000 0.337
Rh 4b 0.500 0.000 0.397
Rh 2a 0.500 0.500 0.297
Rh 4b 0.500 0.000 0.357
Rh 2a 0.000 0.000 0.417
Rh 4b 0.000 0.500 0.485
Rh 4b 0.000 0.500 0.317
Rh 2a 0.000 0.000 0.377
Rh 2a 0.500 0.500 0.257
Rh 2a 0.500 0.500 0.083
Rh 2a 0.000 0.000 0.122
Rh 2a 0.500 0.500 0.004
Rh 2a 0.500 0.500 0.337
Rh 2a 0.000 0.000 0.297
Rh 2a 0.500 0.500 0.417
Rh 2a 0.500 0.500 0.377
Rh 2a 0.000 0.000 0.257
Au 2a 0.000 0.000 0.211
Au 2a 0.500 0.500 0.164
Au 4b 0.500 0.000 0.234
Au 4b 0.000 0.500 0.187
Au 2a 0.500 0.500 0.463
Au 4b 0.500 0.000 0.439
Au 2a 0.500 0.500 0.211
Au 2a 0.000 0.000 0.163
Au 2a 0.000 0.000 0.463
Ge has 12 neighbours at 2.60–2.74 Å; Rh has 12 neighbours at 2.60–2.84 Å; Au has 12 neighbours at 2.74–2.93 Å.
Volume 14.50 Å³/atom. Energy +4.9 meV/atom.

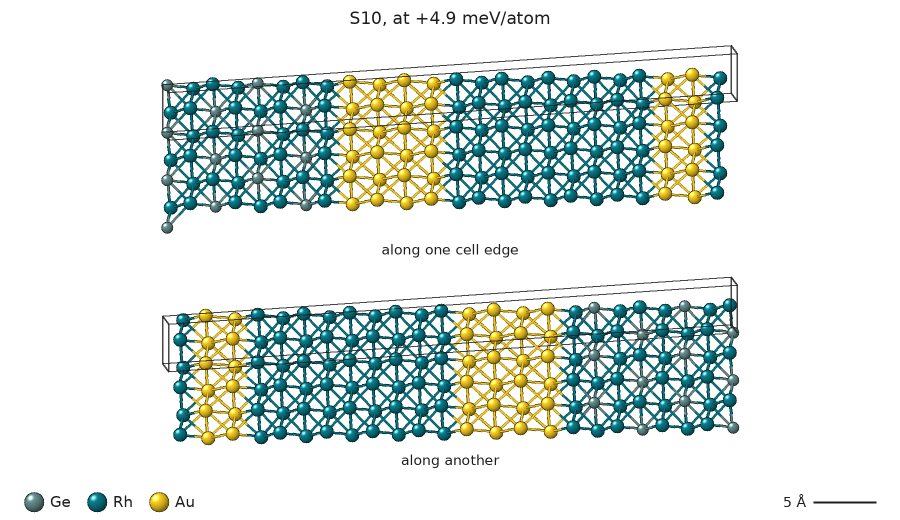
S10, at +4.9 meV/atom, seen along one cell edge (above) and along another (below), with its smallest cell outlined.

S11, with 48 atoms in the cell that was calculated:
Amm2; a 5.450, b 5.450, c 46.859, α 90.0, β 90.0, γ 90.0
Ge 2b 0.500 0.500 0.408
Ge 2a 0.000 0.000 0.487
Ge 2a 0.000 0.000 0.248
Ge 2a 0.000 0.000 0.329
Rh 2a 0.000 0.500 0.328
Rh 8f 0.249 0.249 0.288
Rh 2b 0.500 0.500 0.488
Rh 8f 0.251 0.251 0.368
Rh 8f 0.247 0.252 0.027
Rh 8f 0.248 0.249 0.209
Rh 8f 0.250 0.250 0.448
Rh 2b 0.500 0.500 0.248
Rh 2a 0.000 0.500 0.408
Rh 2b 0.500 0.500 0.328
Rh 2a 0.000 0.500 0.488
Rh 2a 0.000 0.500 0.248
Rh 2a 0.000 0.000 0.408
Rh 2b 0.500 0.000 0.328
Rh 2b 0.500 0.000 0.408
Rh 2b 0.500 0.000 0.488
Rh 2b 0.500 0.000 0.248
Au 2b 0.500 0.500 0.165
Au 8f 0.250 0.250 0.118
Au 2a 0.000 0.500 0.071
Au 2a 0.000 0.500 0.165
Au 2b 0.500 0.500 0.071
Au 2a 0.000 0.000 0.165
Au 2b 0.500 0.000 0.071
Au 2b 0.500 0.000 0.165
Au 2a 0.000 0.000 0.071
Ge has 12 neighbours at 2.63–2.73 Å; Rh has 12 neighbours at 2.63–2.84 Å; Au has 12 neighbours at 2.72–2.93 Å.
Volume 14.50 Å³/atom. Energy +5.0 meV/atom.

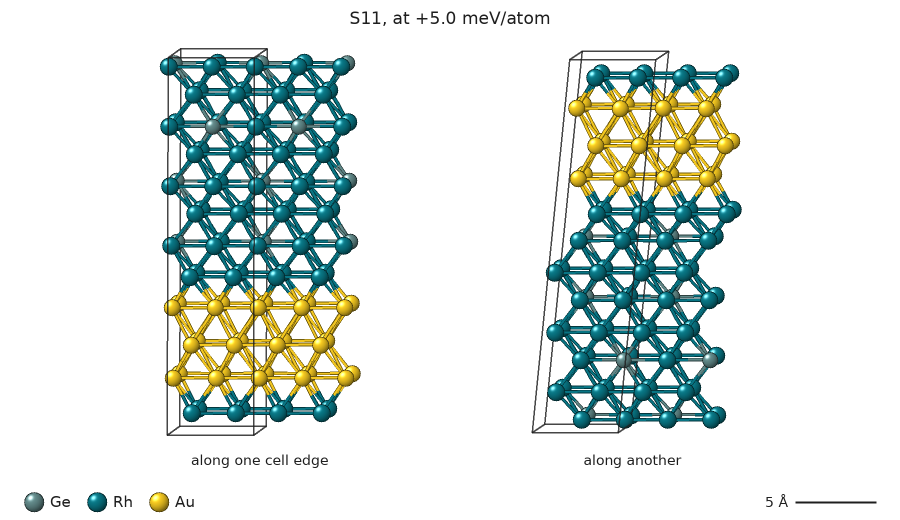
S11, at +5.0 meV/atom, seen along one cell edge (left) and along another (right), with its smallest cell outlined.

S12, with 48 atoms in the cell that was calculated:
Cmmm; a 5.457, b 46.728, c 5.457, α 90.0, β 90.0, γ 90.0
Ge 4j 0.000 0.790 0.500
Ge 4i 0.000 0.870 0.000
Rh 4j 0.000 0.710 0.500
Rh 16r 0.749 0.670 0.751
Rh 4j 0.000 0.870 0.500
Rh 8m 0.250 0.750 0.252
Rh 16r 0.751 0.908 0.752
Rh 4i 0.500 0.790 0.000
Rh 4i 0.500 0.710 0.000
Rh 4i 0.500 0.870 0.000
Rh 4j 0.500 0.870 0.500
Au 4j 0.500 0.547 0.500
Au 8o 0.250 0.000 0.250
Au 4i 0.000 0.547 0.000
Au 4i 0.500 0.547 0.000
Au 4j 0.000 0.547 0.500
Ge has 12 neighbours at 2.63–2.73 Å; Rh has 12 neighbours at 2.63–2.84 Å; Au has 12 neighbours at 2.73–2.93 Å.
Volume 14.49 Å³/atom. Energy +5.3 meV/atom.

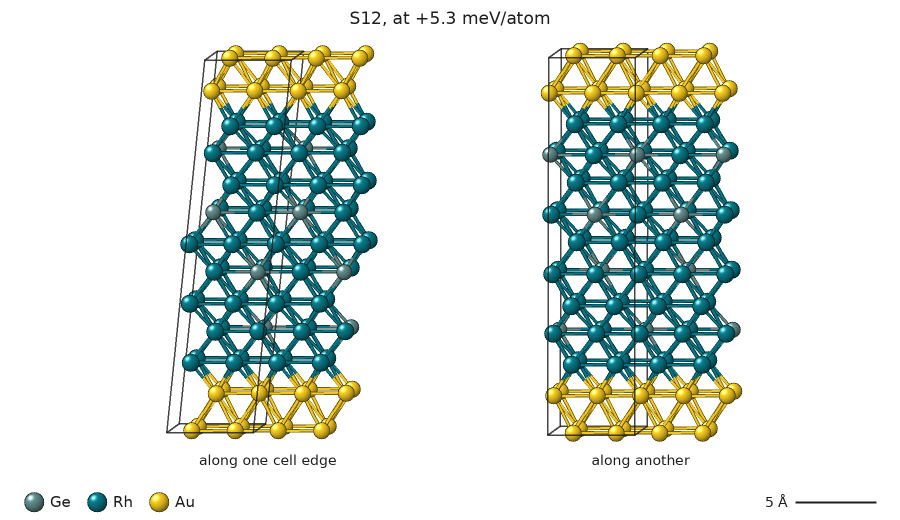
S12, at +5.3 meV/atom, seen along one cell edge (left) and along another (right), with its smallest cell outlined.

S13, with 48 atoms in the cell that was calculated:
Cmmm; a 5.450, b 46.855, c 5.450, α 90.0, β 90.0, γ 90.0
Ge 4i 0.500 0.541 0.000
Ge 4j 0.000 0.619 0.500
Rh 4i 0.500 0.960 0.000
Rh 16r 0.251 0.920 0.251
Rh 4i 0.500 0.620 0.000
Rh 8o 0.249 0.000 0.249
Rh 16r 0.752 0.659 0.748
Rh 4j 0.500 0.540 0.500
Rh 4j 0.500 0.960 0.500
Rh 4j 0.500 0.620 0.500
Rh 4i 0.000 0.620 0.000
Au 4i 0.000 0.797 0.000
Au 8m 0.250 0.750 0.250
Au 4j 0.000 0.797 0.500
Au 4j 0.500 0.797 0.500
Au 4i 0.500 0.797 0.000
Ge has 12 neighbours at 2.65–2.73 Å; Rh has 12 neighbours at 2.64–2.84 Å; Au has 12 neighbours at 2.72–2.93 Å.
Volume 14.50 Å³/atom. Energy +5.4 meV/atom.

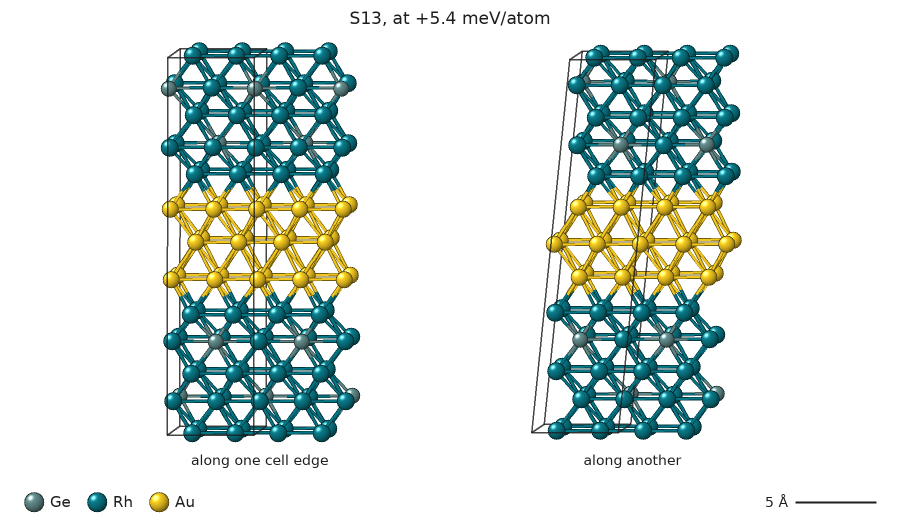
S13, at +5.4 meV/atom, seen along one cell edge (left) and along another (right), with its smallest cell outlined.

S14, with 48 atoms in the cell that was calculated:
C2; a 5.438, b 47.220, c 5.438, α 90.0, β 90.0, γ 90.0
Ge 2a 0.500 0.836 0.000
Ge 2a 0.000 0.913 0.000
Ge 2b 0.500 0.991 0.500
Ge 2b 0.000 0.836 0.500
Rh 2a 0.000 0.992 0.000
Rh 2a 0.500 0.912 0.000
Rh 4c 0.251 0.873 0.249
Rh 2a 0.500 0.572 0.000
Rh 4c 0.750 0.952 0.750
Rh 4c 0.750 0.610 0.250
Rh 4c 0.195 0.794 0.306
Rh 4c 0.249 0.531 0.251
Rh 2a 0.500 0.992 0.000
Rh 4c 0.249 0.873 0.749
Rh 2a 0.000 0.571 0.000
Rh 4c 0.750 0.952 0.250
Rh 4c 0.750 0.610 0.750
Rh 4c 0.306 0.794 0.805
Rh 4c 0.249 0.531 0.750
Rh 2a 0.000 0.833 0.000
Rh 2b 0.000 0.912 0.500
Rh 2b 0.000 0.571 0.500
Rh 2b 0.000 0.992 0.500
Rh 2b 0.500 0.912 0.500
Rh 2b 0.500 0.571 0.500
Rh 2b 0.500 0.833 0.500
Au 2a 0.500 0.746 0.000
Au 4c 0.253 0.701 0.752
Au 2a 0.000 0.654 0.000
Au 2a 0.000 0.751 0.000
Au 4c 0.247 0.701 0.252
Au 2a 0.500 0.655 0.000
Au 2b 0.000 0.746 0.500
Au 2b 0.500 0.654 0.500
Au 2b 0.500 0.751 0.500
Au 2b 0.000 0.654 0.500
Ge has 10 or 12 neighbours at 2.46–2.72 Å; Rh has 11 or 12 neighbours at 2.46–3.00 Å (uncounted ones from 3.05); Au has 10 or 12 neighbours at 2.72–3.03 Å.
Volume 14.54 Å³/atom. Energy +5.8 meV/atom.

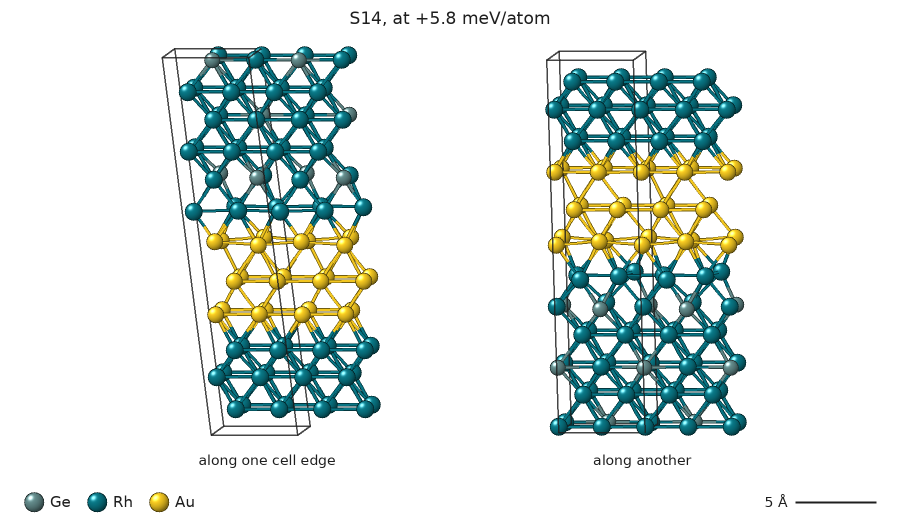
S14, at +5.8 meV/atom, seen along one cell edge (left) and along another (right), with its smallest cell outlined.

S15, with 24 atoms in the cell that was calculated:
I4mm; a 3.873, b 3.873, c 46.395, α 90.0, β 90.0, γ 90.0
Ge 2a 0.500 0.500 0.257
Ge 2a 0.000 0.000 0.177
Rh 2a 0.500 0.500 0.098
Rh 2a 0.500 0.500 0.178
Rh 4b 0.500 0.000 0.217
Rh 2a 0.500 0.500 0.017
Rh 4b 0.500 0.000 0.138
Rh 4b 0.500 0.000 0.478
Rh 4b 0.500 0.000 0.294
Rh 4b 0.500 0.000 0.057
Rh 2a 0.000 0.000 0.097
Rh 2a 0.000 0.000 0.017
Rh 2a 0.000 0.000 0.256
Au 2a 0.500 0.500 0.339
Au 4b 0.500 0.000 0.386
Au 2a 0.500 0.500 0.433
Au 2a 0.000 0.000 0.339
Au 2a 0.000 0.000 0.433
Ge has 12 neighbours at 2.60–2.74 Å; Rh has 12 neighbours at 2.60–2.84 Å; Au has 12 neighbours at 2.74–2.93 Å.
Volume 14.50 Å³/atom. Energy +6.1 meV/atom.

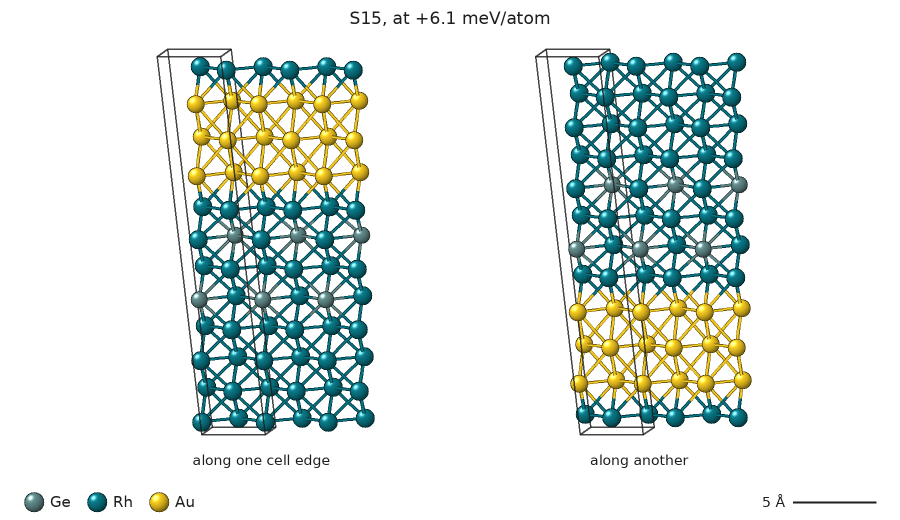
S15, at +6.1 meV/atom, seen along one cell edge (left) and along another (right), with its smallest cell outlined.

S16, with 48 atoms in the cell that was calculated:
P1; a 5.450, b 5.450, c 23.649, α 90.0, β 83.4, γ 90.0
Ge 0.754 0.667 0.986
Ge 0.668 0.667 0.158
Ge 0.254 0.167 0.986
Ge 0.168 0.167 0.158
Rh 0.591 0.167 0.312
Rh 0.672 0.167 0.151
Rh 0.894 0.484 0.072
Rh 0.515 0.164 0.472
Rh 0.880 0.916 0.232
Rh 0.222 0.917 0.551
Rh 0.832 0.667 0.830
Rh 0.038 0.419 0.914
Rh 0.802 0.917 0.392
Rh 0.591 0.667 0.313
Rh 0.394 0.350 0.072
Rh 0.515 0.670 0.472
Rh 0.380 0.918 0.232
Rh 0.722 0.917 0.551
Rh 0.544 0.421 0.914
Rh 0.301 0.917 0.392
Rh 0.750 0.167 0.993
Rh 0.091 0.667 0.312
Rh 0.172 0.667 0.151
Rh 0.527 0.850 0.072
Rh 0.009 0.669 0.472
Rh 0.382 0.418 0.232
Rh 0.722 0.416 0.551
Rh 0.542 0.915 0.914
Rh 0.301 0.417 0.392
Rh 0.091 0.167 0.313
Rh 0.028 0.984 0.072
Rh 0.008 0.163 0.472
Rh 0.882 0.416 0.232
Rh 0.036 0.913 0.914
Rh 0.802 0.417 0.392
Rh 0.250 0.667 0.993
Au 0.128 0.418 0.735
Au 0.925 0.668 0.642
Au 0.833 0.167 0.827
Au 0.631 0.419 0.736
Au 0.925 0.165 0.641
Au 0.333 0.167 0.827
Au 0.630 0.916 0.736
Au 0.428 0.165 0.643
Au 0.221 0.416 0.554
Au 0.333 0.667 0.827
Au 0.127 0.915 0.736
Au 0.429 0.669 0.641
Ge has 10 neighbours at 2.46–2.73 Å; Rh has 11 or 12 neighbours at 2.46–2.93 Å; Au has 12 neighbours at 2.71–2.94 Å.
Volume 14.54 Å³/atom. Energy +6.4 meV/atom.

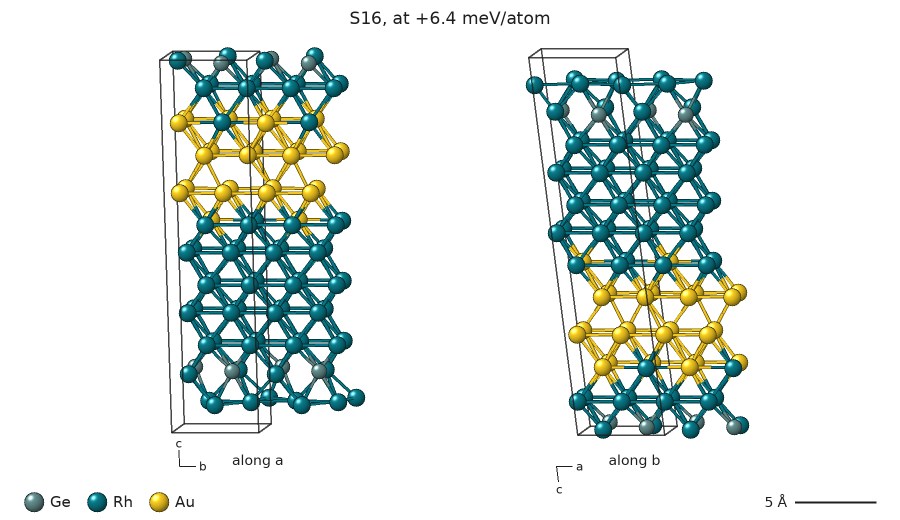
S16, at +6.4 meV/atom, seen along a (left) and along b (right), with its conventional cell outlined.

S17, with 48 atoms in the cell that was calculated:
I4mm; a 3.869, b 3.869, c 92.989, α 90.0, β 90.0, γ 90.0
Ge 2a 0.500 0.500 0.422
Ge 2a 0.500 0.500 0.383
Ge 2a 0.000 0.000 0.002
Ge 2a 0.000 0.000 0.462
Rh 4b 0.000 0.500 0.482
Rh 4b 0.000 0.500 0.364
Rh 2a 0.500 0.500 0.462
Rh 4b 0.000 0.500 0.403
Rh 4b 0.000 0.500 0.443
Rh 4b 0.000 0.500 0.229
Rh 2a 0.500 0.500 0.169
Rh 4b 0.000 0.500 0.108
Rh 2a 0.500 0.500 0.209
Rh 4b 0.000 0.500 0.148
Rh 2a 0.500 0.500 0.089
Rh 4b 0.500 0.000 0.020
Rh 4b 0.000 0.500 0.189
Rh 2a 0.500 0.500 0.128
Rh 2a 0.500 0.500 0.248
Rh 2a 0.000 0.000 0.423
Rh 2a 0.000 0.000 0.383
Rh 2a 0.500 0.500 0.001
Rh 2a 0.000 0.000 0.168
Rh 2a 0.000 0.000 0.209
Rh 2a 0.000 0.000 0.088
Rh 2a 0.000 0.000 0.128
Rh 2a 0.000 0.000 0.248
Au 2a 0.000 0.000 0.294
Au 2a 0.500 0.500 0.342
Au 4b 0.500 0.000 0.271
Au 4b 0.000 0.500 0.318
Au 2a 0.000 0.000 0.043
Au 4b 0.000 0.500 0.066
Au 2a 0.500 0.500 0.294
Au 2a 0.000 0.000 0.341
Au 2a 0.500 0.500 0.043
Ge has 12 neighbours at 2.60–2.74 Å; Rh has 12 neighbours at 2.60–2.84 Å; Au has 12 neighbours at 2.74–2.93 Å.
Volume 14.50 Å³/atom. Energy +6.4 meV/atom.

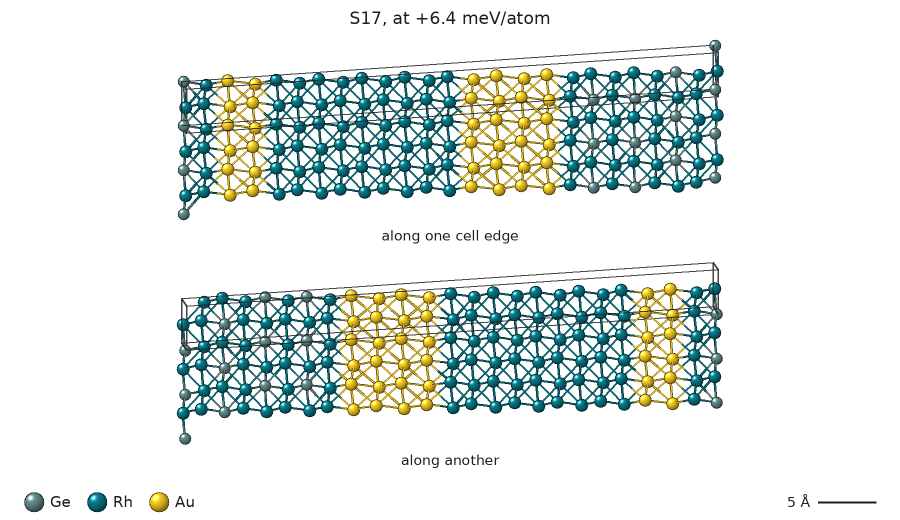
S17, at +6.4 meV/atom, seen along one cell edge (above) and along another (below), with its smallest cell outlined.

S18, with 48 atoms in the cell that was calculated:
P1; a 5.452, b 5.452, c 23.560, α 90.0, β 96.6, γ 90.3
Ge 0.284 0.753 0.078
Ge 0.859 0.256 0.236
Ge 0.129 0.750 0.761
Ge 0.708 0.251 0.919
Rh 0.208 0.251 0.919
Rh 0.918 0.000 0.839
Rh 0.371 0.747 0.238
Rh 0.997 0.001 0.998
Rh 0.666 0.006 0.317
Rh 0.334 0.504 0.681
Rh 0.076 0.002 0.160
Rh 0.628 0.250 0.758
Rh 0.286 0.250 0.078
Rh 0.208 0.750 0.919
Rh 0.418 0.001 0.839
Rh 0.371 0.254 0.238
Rh 0.497 0.001 0.998
Rh 0.846 0.505 0.681
Rh 0.575 0.000 0.158
Rh 0.628 0.750 0.759
Rh 0.787 0.251 0.078
Rh 0.707 0.750 0.919
Rh 0.418 0.500 0.839
Rh 0.497 0.501 0.999
Rh 0.150 0.490 0.317
Rh 0.048 0.749 0.597
Rh 0.844 0.995 0.681
Rh 0.574 0.503 0.157
Rh 0.788 0.751 0.078
Rh 0.917 0.500 0.839
Rh 0.863 0.746 0.238
Rh 0.997 0.501 0.999
Rh 0.654 0.502 0.318
Rh 0.333 0.993 0.681
Rh 0.077 0.503 0.158
Rh 0.128 0.250 0.759
Au 0.547 0.249 0.595
Au 0.249 0.500 0.502
Au 0.457 0.745 0.408
Au 0.166 0.993 0.321
Au 0.546 0.749 0.594
Au 0.752 0.500 0.503
Au 0.455 0.249 0.409
Au 0.752 0.997 0.502
Au 0.951 0.250 0.408
Au 0.047 0.249 0.594
Au 0.250 0.997 0.502
Au 0.953 0.747 0.408
Ge has 12 neighbours at 2.64–2.86 Å; Rh has 12 neighbours at 2.64–2.93 Å; Au has 12 neighbours at 2.70–2.94 Å.
Volume 14.49 Å³/atom. Energy +6.6 meV/atom.

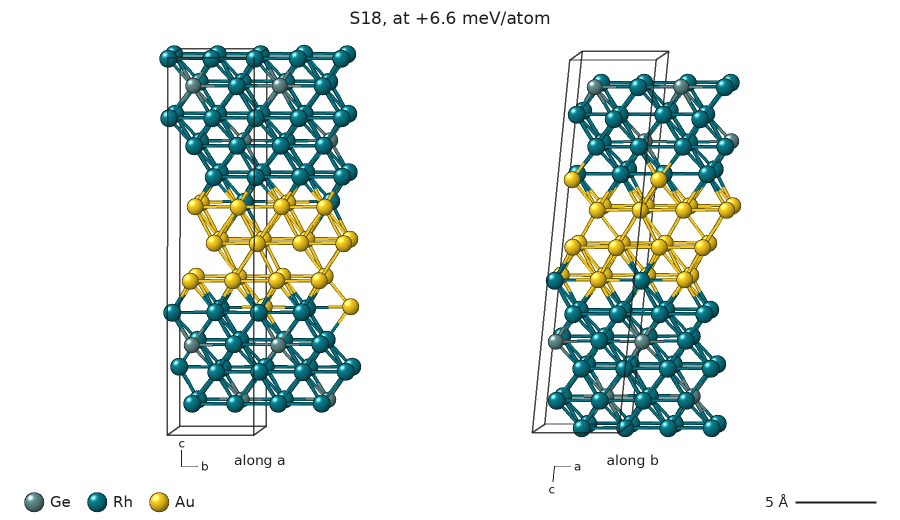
S18, at +6.6 meV/atom, seen along a (left) and along b (right), with its conventional cell outlined.

S19, with 48 atoms in the cell that was calculated:
Amm2; a 5.452, b 5.452, c 46.827, α 90.0, β 90.0, γ 90.0
Ge 2a 0.000 0.000 0.184
Ge 2a 0.000 0.000 0.266
Ge 2b 0.500 0.000 0.025
Ge 2b 0.500 0.500 0.106
Rh 2b 0.500 0.000 0.105
Rh 8f 0.251 0.250 0.066
Rh 2b 0.500 0.500 0.266
Rh 8f 0.250 0.251 0.145
Rh 8f 0.249 0.249 0.304
Rh 8f 0.749 0.252 0.487
Rh 8f 0.249 0.249 0.225
Rh 2a 0.000 0.500 0.026
Rh 2b 0.500 0.000 0.185
Rh 2a 0.000 0.000 0.106
Rh 2a 0.000 0.500 0.265
Rh 2b 0.500 0.500 0.185
Rh 2a 0.000 0.500 0.106
Rh 2a 0.000 0.500 0.186
Rh 2b 0.500 0.000 0.265
Rh 2b 0.500 0.500 0.026
Rh 2a 0.000 0.000 0.026
Au 2b 0.500 0.500 0.443
Au 8f 0.750 0.750 0.396
Au 2a 0.000 0.500 0.348
Au 2a 0.000 0.500 0.443
Au 2b 0.500 0.500 0.349
Au 2a 0.000 0.000 0.443
Au 2b 0.500 0.000 0.348
Au 2b 0.500 0.000 0.443
Au 2a 0.000 0.000 0.349
Ge has 12 neighbours at 2.63–2.73 Å; Rh has 12 neighbours at 2.63–2.84 Å; Au has 12 neighbours at 2.73–2.93 Å.
Volume 14.50 Å³/atom. Energy +6.9 meV/atom.

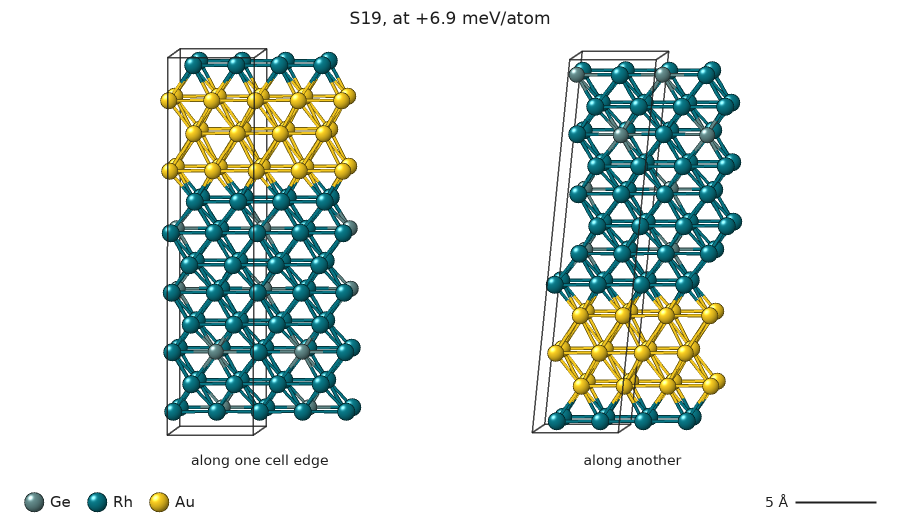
S19, at +6.9 meV/atom, seen along one cell edge (left) and along another (right), with its smallest cell outlined.

S20, with 48 atoms in the cell that was calculated:
Amm2; a 5.466, b 5.466, c 46.605, α 90.0, β 90.0, γ 90.0
Ge 2a 0.000 0.500 0.345
Ge 2a 0.000 0.000 0.266
Ge 2b 0.500 0.000 0.186
Ge 2b 0.500 0.500 0.266
Rh 2a 0.000 0.500 0.186
Rh 2b 0.500 0.000 0.266
Rh 8f 0.249 0.251 0.305
Rh 2a 0.000 0.500 0.106
Rh 8f 0.250 0.250 0.226
Rh 8f 0.250 0.750 0.067
Rh 8f 0.249 0.251 0.384
Rh 8f 0.251 0.249 0.146
Rh 2b 0.500 0.500 0.186
Rh 2b 0.500 0.500 0.106
Rh 2b 0.500 0.500 0.345
Rh 2a 0.000 0.500 0.266
Rh 2b 0.500 0.000 0.106
Rh 2b 0.500 0.000 0.345
Rh 2a 0.000 0.000 0.186
Rh 2a 0.000 0.000 0.106
Rh 2a 0.000 0.000 0.345
Au 2a 0.000 0.500 0.428
Au 8f 0.250 0.250 0.475
Au 2b 0.500 0.500 0.023
Au 2b 0.500 0.500 0.428
Au 2a 0.000 0.500 0.022
Au 2b 0.500 0.000 0.428
Au 2a 0.000 0.000 0.022
Au 2a 0.000 0.000 0.428
Au 2b 0.500 0.000 0.023
Ge has 12 neighbours at 2.62–2.73 Å; Rh has 12 neighbours at 2.62–2.84 Å; Au has 12 neighbours at 2.73–2.93 Å.
Volume 14.50 Å³/atom. Energy +7.0 meV/atom.

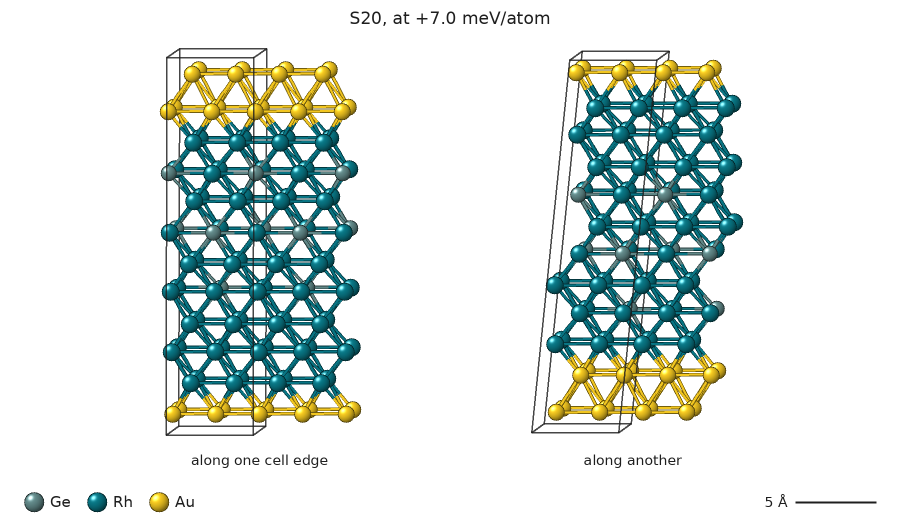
S20, at +7.0 meV/atom, seen along one cell edge (left) and along another (right), with its smallest cell outlined.

S21, with 48 atoms in the cell that was calculated:
Amm2; a 5.465, b 5.465, c 46.596, α 90.0, β 90.0, γ 90.0
Ge 2b 0.500 0.500 0.763
Ge 2b 0.500 0.000 0.683
Ge 2a 0.000 0.000 0.763
Ge 2b 0.500 0.500 0.523
Rh 2a 0.000 0.500 0.603
Rh 2b 0.500 0.500 0.683
Rh 8f 0.750 0.750 0.723
Rh 2a 0.000 0.500 0.523
Rh 8f 0.750 0.751 0.643
Rh 8f 0.252 0.752 0.984
Rh 8f 0.750 0.750 0.801
Rh 8f 0.251 0.749 0.563
Rh 2a 0.000 0.000 0.603
Rh 2a 0.000 0.000 0.523
Rh 2b 0.500 0.000 0.763
Rh 2b 0.500 0.000 0.603
Rh 2a 0.000 0.000 0.683
Rh 2b 0.500 0.000 0.523
Rh 2b 0.500 0.500 0.603
Rh 2a 0.000 0.500 0.683
Rh 2a 0.000 0.500 0.763
Au 2b 0.500 0.500 0.845
Au 8f 0.250 0.750 0.892
Au 2a 0.000 0.500 0.940
Au 2b 0.500 0.000 0.845
Au 2a 0.000 0.000 0.940
Au 2a 0.000 0.000 0.845
Au 2b 0.500 0.000 0.940
Au 2a 0.000 0.500 0.845
Au 2b 0.500 0.500 0.940
Ge has 12 neighbours at 2.62–2.73 Å; Rh has 12 neighbours at 2.62–2.84 Å; Au has 12 neighbours at 2.73–2.93 Å.
Volume 14.50 Å³/atom. Energy +7.1 meV/atom.

S22, with 48 atoms in the cell that was calculated:
Amm2; a 5.467, b 5.466, c 46.572, α 90.0, β 90.0, γ 90.0
Ge 2b 0.500 0.500 0.239
Ge 2b 0.500 0.000 0.318
Ge 2a 0.000 0.000 0.239
Ge 2a 0.000 0.500 0.479
Rh 2b 0.500 0.500 0.398
Rh 2b 0.500 0.500 0.318
Rh 8f 0.750 0.250 0.278
Rh 2b 0.500 0.500 0.479
Rh 8f 0.749 0.249 0.358
Rh 8f 0.752 0.248 0.018
Rh 8f 0.750 0.250 0.201
Rh 8f 0.751 0.251 0.439
Rh 2b 0.500 0.000 0.398
Rh 2b 0.500 0.000 0.479
Rh 2b 0.500 0.000 0.239
Rh 2a 0.000 0.000 0.398
Rh 2a 0.000 0.000 0.318
Rh 2a 0.000 0.000 0.479
Rh 2a 0.000 0.500 0.399
Rh 2a 0.000 0.500 0.319
Rh 2a 0.000 0.500 0.239
Au 2b 0.500 0.500 0.156
Au 8f 0.750 0.250 0.109
Au 2b 0.500 0.500 0.062
Au 2b 0.500 0.000 0.156
Au 2b 0.500 0.000 0.062
Au 2a 0.000 0.000 0.156
Au 2a 0.000 0.000 0.062
Au 2a 0.000 0.500 0.156
Au 2a 0.000 0.500 0.062
Ge has 12 neighbours at 2.61–2.73 Å; Rh has 12 neighbours at 2.61–2.84 Å; Au has 12 neighbours at 2.73–2.93 Å.
Volume 14.50 Å³/atom. Energy +7.1 meV/atom.

S23, with 48 atoms in the cell that was calculated:
Amm2; a 5.465, b 5.467, c 46.597, α 90.0, β 90.0, γ 90.0
Ge 2b 0.500 0.500 0.773
Ge 2b 0.500 0.000 0.693
Ge 2a 0.000 0.000 0.613
Ge 2a 0.000 0.000 0.773
Rh 2b 0.500 0.500 0.613
Rh 2b 0.500 0.500 0.693
Rh 8f 0.749 0.749 0.733
Rh 2b 0.500 0.500 0.532
Rh 8f 0.750 0.751 0.653
Rh 8f 0.750 0.750 0.994
Rh 8f 0.750 0.750 0.810
Rh 8f 0.751 0.750 0.573
Rh 2b 0.500 0.000 0.613
Rh 2b 0.500 0.000 0.533
Rh 2b 0.500 0.000 0.772
Rh 2a 0.000 0.000 0.693
Rh 2a 0.000 0.000 0.533
Rh 2a 0.000 0.500 0.613
Rh 2a 0.000 0.500 0.693
Rh 2a 0.000 0.500 0.533
Rh 2a 0.000 0.500 0.772
Au 2b 0.500 0.500 0.855
Au 8f 0.750 0.250 0.902
Au 2b 0.500 0.500 0.949
Au 2b 0.500 0.000 0.855
Au 2b 0.500 0.000 0.949
Au 2a 0.000 0.000 0.855
Au 2a 0.000 0.000 0.949
Au 2a 0.000 0.500 0.855
Au 2a 0.000 0.500 0.949
Ge has 12 neighbours at 2.61–2.73 Å; Rh has 12 neighbours at 2.61–2.84 Å; Au has 12 neighbours at 2.73–2.93 Å.
Volume 14.50 Å³/atom. Energy +7.2 meV/atom.

S24, with 48 atoms in the cell that was calculated:
Amm2; a 5.451, b 5.451, c 46.848, α 90.0, β 90.0, γ 90.0
Ge 2a 0.000 0.000 0.509
Ge 2b 0.500 0.000 0.931
Ge 2b 0.500 0.000 0.670
Ge 2b 0.500 0.000 0.590
Rh 2b 0.500 0.500 0.590
Rh 8f 0.251 0.250 0.630
Rh 2a 0.000 0.500 0.930
Rh 8f 0.249 0.751 0.550
Rh 8f 0.253 0.752 0.891
Rh 8f 0.252 0.248 0.709
Rh 8f 0.250 0.249 0.970
Rh 2a 0.000 0.500 0.670
Rh 2b 0.500 0.000 0.510
Rh 2a 0.000 0.500 0.590
Rh 2b 0.500 0.500 0.930
Rh 2b 0.500 0.500 0.670
Rh 2b 0.500 0.500 0.510
Rh 2a 0.000 0.000 0.590
Rh 2a 0.000 0.500 0.510
Rh 2a 0.000 0.000 0.930
Rh 2a 0.000 0.000 0.670
Au 2a 0.000 0.500 0.753
Au 8f 0.250 0.250 0.800
Au 2b 0.500 0.000 0.847
Au 2b 0.500 0.500 0.753
Au 2a 0.000 0.000 0.847
Au 2b 0.500 0.000 0.753
Au 2a 0.000 0.500 0.847
Au 2a 0.000 0.000 0.753
Au 2b 0.500 0.500 0.847
Ge has 12 neighbours at 2.63–2.73 Å; Rh has 12 neighbours at 2.63–2.84 Å; Au has 12 neighbours at 2.72–2.93 Å.
Volume 14.50 Å³/atom. Energy +7.4 meV/atom.

S25, with 48 atoms in the cell that was calculated:
C2; a 5.430, b 47.371, c 5.430, α 90.0, β 90.1, γ 90.0
Ge 2b 0.000 0.251 0.500
Ge 2b 0.000 0.406 0.500
Ge 2a 0.500 0.250 0.000
Ge 2a 0.500 0.328 0.000
Rh 2a 0.000 0.407 0.000
Rh 2a 0.000 0.327 0.000
Rh 4c 0.747 0.287 0.247
Rh 2a 0.000 0.486 0.000
Rh 4c 0.750 0.367 0.750
Rh 4c 0.750 0.025 0.750
Rh 4c 0.808 0.209 0.308
Rh 4c 0.751 0.446 0.750
Rh 2b 0.000 0.486 0.500
Rh 2b 0.000 0.327 0.500
Rh 4c 0.247 0.287 0.253
Rh 4c 0.250 0.367 0.750
Rh 4c 0.250 0.025 0.751
Rh 4c 0.307 0.209 0.193
Rh 4c 0.249 0.446 0.749
Rh 2a 0.000 0.247 0.000
Rh 2b 0.500 0.407 0.500
Rh 2b 0.500 0.327 0.500
Rh 2b 0.500 0.486 0.500
Rh 2a 0.500 0.406 0.000
Rh 2a 0.500 0.486 0.000
Rh 2b 0.500 0.247 0.500
Au 2b 0.000 0.160 0.500
Au 4c 0.752 0.116 0.253
Au 2b 0.000 0.069 0.500
Au 2a 0.000 0.165 0.000
Au 2a 0.500 0.160 0.000
Au 2a 0.000 0.069 0.000
Au 4c 0.252 0.116 0.248
Au 2a 0.500 0.069 0.000
Au 2b 0.500 0.165 0.500
Au 2b 0.500 0.069 0.500
Ge has 10 or 12 neighbours at 2.46–2.72 Å; Rh has 11 or 12 neighbours at 2.46–2.97 Å; Au has 10 or 12 neighbours at 2.71–3.03 Å.
Volume 14.55 Å³/atom. Energy +7.6 meV/atom.

S26, with 48 atoms in the cell that was calculated:
Amm2; a 5.451, b 5.452, c 46.841, α 90.0, β 90.0, γ 90.0
Ge 2b 0.500 0.500 0.161
Ge 2b 0.500 0.500 0.242
Ge 2a 0.000 0.000 0.320
Ge 2a 0.000 0.500 0.081
Rh 2b 0.500 0.000 0.161
Rh 2b 0.500 0.000 0.241
Rh 8f 0.249 0.249 0.281
Rh 2b 0.500 0.000 0.081
Rh 8f 0.251 0.251 0.201
Rh 8f 0.248 0.749 0.042
Rh 8f 0.248 0.248 0.360
Rh 8f 0.249 0.250 0.121
Rh 2b 0.500 0.000 0.321
Rh 2b 0.500 0.500 0.081
Rh 2b 0.500 0.500 0.321
Rh 2a 0.000 0.000 0.161
Rh 2a 0.000 0.000 0.241
Rh 2a 0.000 0.000 0.081
Rh 2a 0.000 0.500 0.161
Rh 2a 0.000 0.500 0.241
Rh 2a 0.000 0.500 0.321
Au 2b 0.500 0.000 0.404
Au 8f 0.250 0.250 0.451
Au 2b 0.500 0.000 0.498
Au 2b 0.500 0.500 0.404
Au 2b 0.500 0.500 0.498
Au 2a 0.000 0.000 0.404
Au 2a 0.000 0.000 0.498
Au 2a 0.000 0.500 0.404
Au 2a 0.000 0.500 0.498
Ge has 12 neighbours at 2.63–2.73 Å; Rh has 12 neighbours at 2.63–2.84 Å; Au has 12 neighbours at 2.72–2.93 Å.
Volume 14.50 Å³/atom. Energy +7.7 meV/atom.

S27, with 48 atoms in the cell that was calculated:
Pm; a 3.871, b 3.871, c 46.450, α 90.0, β 90.0, γ 90.0
Ge 1a 0.989 0.000 0.256
Ge 1a 0.987 0.000 0.755
Ge 1b 0.487 0.500 0.675
Ge 1b 0.488 0.500 0.515
Rh 1b 0.488 0.500 0.096
Rh 1b 0.489 0.500 0.176
Rh 1b 0.989 0.500 0.216
Rh 1b 0.488 0.500 0.015
Rh 1b 0.988 0.500 0.136
Rh 1b 0.988 0.500 0.478
Rh 1b 0.989 0.500 0.294
Rh 1b 0.988 0.500 0.055
Rh 1a 0.988 0.000 0.096
Rh 1a 0.989 0.000 0.176
Rh 1a 0.489 0.000 0.216
Rh 1a 0.988 0.000 0.015
Rh 1a 0.488 0.000 0.136
Rh 1a 0.488 0.000 0.478
Rh 1b 0.489 0.500 0.256
Rh 1a 0.488 0.000 0.055
Rh 1a 0.489 0.000 0.294
Rh 1a 0.988 0.000 0.596
Rh 1a 0.987 0.000 0.676
Rh 1a 0.487 0.000 0.715
Rh 1a 0.988 0.000 0.516
Rh 1a 0.488 0.000 0.636
Rh 1a 0.488 0.000 0.976
Rh 1a 0.487 0.000 0.792
Rh 1a 0.488 0.000 0.556
Rh 1b 0.488 0.500 0.596
Rh 1b 0.987 0.500 0.715
Rh 1b 0.988 0.500 0.636
Rh 1b 0.988 0.500 0.976
Rh 1b 0.987 0.500 0.792
Rh 1b 0.988 0.500 0.556
Rh 1b 0.487 0.500 0.754
Au 1a 0.989 0.000 0.339
Au 1b 0.989 0.500 0.386
Au 1b 0.488 0.500 0.433
Au 1b 0.489 0.500 0.339
Au 1a 0.489 0.000 0.386
Au 1a 0.988 0.000 0.433
Au 1a 0.987 0.000 0.837
Au 1a 0.487 0.000 0.884
Au 1a 0.988 0.000 0.931
Au 1b 0.487 0.500 0.837
Au 1b 0.987 0.500 0.884
Au 1b 0.488 0.500 0.931
Ge has 12 neighbours at 2.60–2.74 Å; Rh has 12 neighbours at 2.60–2.84 Å; Au has 12 neighbours at 2.74–2.93 Å.
Volume 14.50 Å³/atom. Energy +8.0 meV/atom.

S28, with 48 atoms in the cell that was calculated:
Amm2; a 5.456, b 5.456, c 46.774, α 90.0, β 90.0, γ 90.0
Ge 2b 0.500 0.500 0.833
Ge 2a 0.000 0.000 0.911
Ge 2b 0.500 0.500 0.990
Ge 2a 0.000 0.000 0.831
Rh 2a 0.000 0.000 0.991
Rh 2a 0.000 0.500 0.911
Rh 8f 0.250 0.750 0.871
Rh 2a 0.000 0.500 0.571
Rh 8f 0.250 0.250 0.951
Rh 8f 0.750 0.250 0.610
Rh 8f 0.251 0.749 0.793
Rh 8f 0.749 0.751 0.531
Rh 2a 0.000 0.500 0.991
Rh 2a 0.000 0.000 0.571
Rh 2b 0.500 0.000 0.831
Rh 2b 0.500 0.000 0.911
Rh 2b 0.500 0.000 0.571
Rh 2b 0.500 0.000 0.991
Rh 2b 0.500 0.500 0.911
Rh 2b 0.500 0.500 0.571
Rh 2a 0.000 0.500 0.831
Au 2b 0.500 0.500 0.749
Au 8f 0.750 0.750 0.702
Au 2b 0.500 0.000 0.655
Au 2b 0.500 0.000 0.749
Au 2b 0.500 0.500 0.655
Au 2a 0.000 0.000 0.749
Au 2a 0.000 0.500 0.655
Au 2a 0.000 0.500 0.749
Au 2a 0.000 0.000 0.655
Ge has 12 neighbours at 2.63–2.73 Å; Rh has 12 neighbours at 2.63–2.84 Å; Au has 12 neighbours at 2.73–2.93 Å.
Volume 14.50 Å³/atom. Energy +8.1 meV/atom.

S29, with 48 atoms in the cell that was calculated:
C2; a 5.441, b 47.150, c 5.441, α 90.0, β 90.0, γ 90.0
Ge 2a 0.500 0.745 0.000
Ge 2a 0.000 0.668 0.000
Ge 2b 0.000 0.745 0.500
Ge 2b 0.500 0.509 0.500
Rh 2a 0.500 0.589 0.000
Rh 2a 0.500 0.668 0.000
Rh 4c 0.749 0.708 0.250
Rh 2a 0.500 0.509 0.000
Rh 4c 0.751 0.629 0.249
Rh 4c 0.752 0.970 0.252
Rh 4c 0.805 0.786 0.306
Rh 4c 0.749 0.549 0.251
Rh 2a 0.000 0.589 0.000
Rh 4c 0.750 0.708 0.749
Rh 2a 0.000 0.509 0.000
Rh 4c 0.751 0.629 0.751
Rh 4c 0.752 0.970 0.748
Rh 4c 0.694 0.786 0.805
Rh 4c 0.749 0.549 0.749
Rh 2a 0.000 0.748 0.000
Rh 2b 0.000 0.589 0.500
Rh 2b 0.000 0.668 0.500
Rh 2b 0.000 0.509 0.500
Rh 2b 0.500 0.589 0.500
Rh 2b 0.500 0.668 0.500
Rh 2b 0.500 0.748 0.500
Au 2a 0.500 0.835 0.000
Au 4c 0.752 0.879 0.252
Au 2a 0.500 0.926 0.000
Au 2a 0.000 0.830 0.000
Au 4c 0.748 0.879 0.752
Au 2a 0.000 0.926 0.000
Au 2b 0.000 0.835 0.500
Au 2b 0.000 0.926 0.500
Au 2b 0.500 0.830 0.500
Au 2b 0.500 0.927 0.500
Ge has 10 or 12 neighbours at 2.46–2.72 Å; Rh has 11 or 12 neighbours at 2.46–2.99 Å (uncounted ones from 3.05); Au has 10 or 12 neighbours at 2.72–3.03 Å.
Volume 14.54 Å³/atom. Energy +8.4 meV/atom.

S30, with 48 atoms in the cell that was calculated:
P1; a 5.451, b 5.453, c 23.561, α 96.6, β 90.0, γ 90.2
Ge 0.250 0.292 0.081
Ge 0.751 0.871 0.240
Ge 0.245 0.140 0.764
Ge 0.748 0.715 0.922
Rh 0.750 0.212 0.921
Rh 0.998 0.922 0.842
Rh 0.251 0.372 0.241
Rh 0.001 0.003 0.001
Rh 0.002 0.664 0.319
Rh 0.495 0.333 0.683
Rh 0.001 0.082 0.161
Rh 0.754 0.629 0.761
Rh 0.751 0.292 0.081
Rh 0.250 0.213 0.921
Rh 0.998 0.425 0.842
Rh 0.751 0.371 0.241
Rh 0.000 0.503 0.001
Rh 0.001 0.156 0.319
Rh 0.001 0.582 0.161
Rh 0.246 0.628 0.761
Rh 0.751 0.792 0.081
Rh 0.251 0.713 0.921
Rh 0.501 0.425 0.842
Rh 0.500 0.502 0.001
Rh 0.500 0.157 0.319
Rh 0.011 0.850 0.683
Rh 0.501 0.581 0.161
Rh 0.250 0.791 0.081
Rh 0.499 0.924 0.840
Rh 0.251 0.871 0.241
Rh 0.500 0.003 0.002
Rh 0.501 0.665 0.319
Rh 0.252 0.951 0.402
Rh 0.999 0.345 0.682
Rh 0.501 0.082 0.161
Rh 0.756 0.137 0.761
Au 0.756 0.542 0.591
Au 0.500 0.247 0.498
Au 0.252 0.453 0.406
Au 0.252 0.545 0.592
Au 0.502 0.749 0.498
Au 0.752 0.453 0.405
Au 0.509 0.834 0.679
Au 0.251 0.048 0.592
Au 0.005 0.750 0.498
Au 0.751 0.953 0.406
Au 0.754 0.046 0.592
Au 0.004 0.247 0.497
Ge has 12 neighbours at 2.64–2.86 Å; Rh has 12 neighbours at 2.64–2.95 Å; Au has 12 neighbours at 2.70–2.95 Å.
Volume 14.49 Å³/atom. Energy +8.5 meV/atom.

S31, with 48 atoms in the cell that was calculated:
Amm2; a 5.454, b 5.454, c 46.802, α 90.0, β 90.0, γ 90.0
Ge 2a 0.000 0.000 0.676
Ge 2b 0.500 0.000 0.596
Ge 2a 0.000 0.500 0.836
Ge 2a 0.000 0.500 0.756
Rh 2a 0.000 0.000 0.756
Rh 8f 0.750 0.251 0.796
Rh 2a 0.000 0.000 0.596
Rh 8f 0.249 0.750 0.716
Rh 8f 0.252 0.249 0.557
Rh 8f 0.752 0.252 0.875
Rh 8f 0.251 0.751 0.636
Rh 2b 0.500 0.500 0.836
Rh 2b 0.500 0.500 0.676
Rh 2b 0.500 0.500 0.756
Rh 2b 0.500 0.500 0.596
Rh 2a 0.000 0.000 0.836
Rh 2b 0.500 0.000 0.676
Rh 2b 0.500 0.000 0.755
Rh 2a 0.000 0.500 0.676
Rh 2a 0.000 0.500 0.596
Rh 2b 0.500 0.000 0.836
Au 2b 0.500 0.500 0.919
Au 8f 0.750 0.250 0.966
Au 2b 0.500 0.000 0.513
Au 2a 0.000 0.000 0.919
Au 2a 0.000 0.500 0.513
Au 2a 0.000 0.500 0.919
Au 2a 0.000 0.000 0.513
Au 2b 0.500 0.000 0.919
Au 2b 0.500 0.500 0.513
Ge has 12 neighbours at 2.63–2.73 Å; Rh has 12 neighbours at 2.63–2.84 Å; Au has 12 neighbours at 2.72–2.93 Å.
Volume 14.50 Å³/atom. Energy +8.6 meV/atom.

The lowest state's formation energy from the elements is -0.066 eV per atom. It lies at +65.9 meV/atom against the lowest mixture of the competing phases that were tried. At 0 K in this potential, GeRh8Au3 is unstable against decomposition into GeRh2, Au and Rh. In this potential, at 100, 200, 300, 450, 600, 750 and 900 K GeRh8Au3 is unstable, and would split into Au, GeRh2 and Rh.
